# Photoelasticity: Ca2Mn2Al6Fe5HgO20, polymorph F1

The nominal charges in Ca2Mn2Al6Fe5HgO20 are Ca +2, Mn +3, Al +3, Fe +2, Hg +2 and O -2.

## Ordering F1-2 (P1)

It stands for 95% of the polymorph at 300 K. Its modes are its own, so what follows isn't averaged with other orderings.

The modes are from r²SCAN+rVV10 with a Hubbard U of 4.05 eV on Fe and 3.64 eV on Mn, and the response to a field from HSE06, in our DFT code. The log of the vibrations tells of the spins and the U.

A strain changes the refractive indices. The photoelastic tensor p is the slope of the inverse of ε∞ against the strain.

The relaxed cell was strained in each of the six ways, in both senses, with the atoms held at their fractional places. The stress in GPa, positive in tension, and the forces in eV/Å are from r²SCAN+rVV10 with a Hubbard U of 4.05 eV on Fe and 3.64 eV on Mn on a mesh of 7×7×3 k-points. ε∞ is from HSE06 on a mesh of 3×3×1. Shears are engineering strains, and tensors are listed as xx, yy, zz, yz, xz and xy. Our DFT code returned:

```
strain xx +1%
stress 3.1463 1.0361 0.8675 0.1236 0.0237 -0.0122
ε∞ 4.016666 4.050590 3.969347 -0.012153 0.008393 -0.002624
O1 -0.08227 0.04721 -0.01938
O2 -0.00430 0.00834 -0.06337
O3 -0.09894 -0.05663 0.00336
O4 0.04178 -0.05129 -0.00771
O5 -0.00132 0.05428 -0.06115
O6 -0.00239 0.01483 -0.04731
O7 0.00209 -0.02825 0.01039
O8 0.02259 -0.00780 0.02113
O9 0.01443 -0.02272 0.07179
O10 -0.08279 0.02511 0.00010
O11 0.07970 0.05000 -0.02141
O12 0.06276 -0.00678 -0.00591
O13 -0.00178 -0.00337 -0.00378
O14 0.03828 0.08418 0.05771
O15 -0.00154 0.05154 -0.09772
O16 -0.06211 -0.00581 -0.00877
O17 0.00215 -0.01759 0.04743
O18 -0.06184 0.06160 0.05441
O19 0.00542 -0.03655 0.07608
O20 0.08028 0.02509 -0.00625
Al1 0.01922 -0.12212 0.04850
Al2 -0.01805 -0.01373 0.00176
Al3 0.00396 -0.01247 0.01806
Al4 0.00239 -0.12886 -0.05897
Al5 0.00420 0.12745 0.05311
Al6 0.02036 -0.01223 0.00398
Ca1 0.02823 0.03698 0.01838
Ca2 0.00666 -0.00666 0.01155
Mn1 -0.00063 -0.08646 -0.06922
Mn2 -0.00204 0.10264 0.06980
Fe1 0.00237 0.00529 0.01858
Fe2 -0.01803 -0.01046 0.01671
Fe3 -0.03288 -0.05123 -0.14684
Fe4 0.01707 -0.00444 0.00114
Fe5 0.01546 -0.00214 0.01985
Hg1 0.00153 -0.00691 -0.00595

strain xx -1%
stress -3.3008 -1.0449 -0.8834 -0.1011 -0.0302 0.0036
ε∞ 4.024486 4.067775 3.995811 -0.023842 0.007990 -0.002150
O1 0.08478 -0.05432 0.01779
O2 0.00379 -0.01354 0.05859
O3 0.10391 0.06458 -0.00033
O4 -0.04234 0.05781 0.00942
O5 0.00046 -0.05651 0.07371
O6 0.00158 -0.02207 0.04647
O7 -0.00134 0.02692 -0.01637
O8 -0.01665 -0.00215 -0.02467
O9 -0.01363 0.02590 -0.07189
O10 0.08519 -0.02923 0.00223
O11 -0.08141 -0.05426 0.02187
O12 -0.06523 0.01639 0.00863
O13 0.00501 -0.00705 -0.00183
O14 -0.03406 -0.08721 -0.06432
O15 0.00273 -0.05909 0.10565
O16 0.06302 0.01689 0.01076
O17 -0.00147 0.01863 -0.04685
O18 0.05820 -0.06481 -0.05455
O19 -0.00509 0.04557 -0.08129
O20 -0.08074 -0.03091 0.00865
Al1 -0.02824 0.13047 -0.04852
Al2 0.01879 0.01108 -0.00216
Al3 -0.00498 0.00891 -0.02645
Al4 0.00065 0.14719 0.07144
Al5 -0.00635 -0.14211 -0.06199
Al6 -0.01824 0.01081 -0.00252
Ca1 -0.02821 -0.03147 -0.02187
Ca2 -0.01270 0.00672 -0.00663
Mn1 -0.00022 0.09664 0.07205
Mn2 0.00214 -0.11239 -0.07678
Fe1 -0.00480 -0.00019 -0.01593
Fe2 0.01700 0.01237 -0.02250
Fe3 0.03499 0.05424 0.16001
Fe4 -0.01985 0.00402 -0.00245
Fe5 -0.01561 0.00158 -0.02464
Hg1 -0.00107 0.01059 0.00729

strain yy +1%
stress 1.0304 3.0365 0.9164 -0.1218 -0.0119 -0.0184
ε∞ 4.011228 4.060505 3.965583 -0.024548 0.008057 -0.002348
O1 -0.02451 0.02725 -0.02457
O2 -0.00064 -0.03690 -0.07698
O3 -0.00567 -0.01894 0.03752
O4 -0.00149 0.02048 0.05031
O5 -0.00454 0.05840 0.01948
O6 -0.00213 -0.04943 0.02513
O7 0.00166 -0.07773 -0.02969
O8 0.02959 -0.17103 -0.09993
O9 0.00319 0.01016 0.08735
O10 -0.01853 -0.06748 -0.03700
O11 0.02329 0.03009 -0.02483
O12 0.01272 0.05470 0.01654
O13 -0.00728 -0.04693 0.01679
O14 0.06824 0.11121 -0.01216
O15 0.00026 -0.05176 -0.09102
O16 -0.01317 0.05817 0.01540
O17 0.00158 0.01704 0.08780
O18 -0.06508 0.02229 -0.01026
O19 -0.00449 0.15324 -0.00420
O20 0.01786 -0.07662 -0.04574
Al1 -0.03281 -0.00681 0.07197
Al2 -0.01445 -0.01428 -0.00456
Al3 0.00108 0.00225 -0.00322
Al4 0.00429 0.09183 -0.02930
Al5 -0.00427 -0.11422 0.08049
Al6 0.01603 -0.01337 -0.00301
Ca1 0.01625 0.05787 -0.03864
Ca2 0.00335 -0.04135 0.00608
Mn1 0.00023 0.07791 -0.07327
Mn2 -0.00236 -0.07872 0.06548
Fe1 0.00020 0.04308 -0.01188
Fe2 0.00296 -0.01292 -0.00408
Fe3 -0.00496 0.01614 -0.00223
Fe4 0.00618 0.01572 0.03010
Fe5 0.00085 0.01262 0.00897
Hg1 -0.00340 -0.00194 0.00724

strain yy -1%
stress -1.0506 -3.1695 -0.9350 0.1099 0.0090 0.0085
ε∞ 4.029036 4.058181 3.999602 -0.011192 0.008384 -0.002419
O1 0.02213 -0.01982 0.02761
O2 0.00020 0.04758 0.07306
O3 0.00236 0.01231 -0.04119
O4 0.00466 -0.03171 -0.05590
O5 0.00389 -0.05285 -0.02314
O6 0.00150 0.06364 -0.03681
O7 -0.00104 0.06942 0.03768
O8 -0.02771 0.16725 0.10404
O9 -0.00212 -0.01651 -0.08758
O10 0.01884 0.07428 0.04682
O11 -0.01991 -0.01969 0.02986
O12 -0.01355 -0.05561 -0.02177
O13 0.01072 0.03207 -0.02280
O14 -0.06744 -0.11245 0.01067
O15 0.00102 0.06005 0.09878
O16 0.01236 -0.05795 -0.02136
O17 -0.00095 -0.02925 -0.08959
O18 0.06282 -0.01680 0.01378
O19 0.00484 -0.17144 0.01177
O20 -0.01639 0.08232 0.05598
Al1 0.03265 0.00274 -0.07612
Al2 0.01557 0.00964 0.00386
Al3 -0.00209 -0.00682 -0.00363
Al4 -0.00165 -0.10613 0.04402
Al5 0.00480 0.13712 -0.08929
Al6 -0.01435 0.00996 0.00410
Ca1 -0.01573 -0.05541 0.03873
Ca2 -0.00907 0.04897 -0.00060
Mn1 -0.00125 -0.09120 0.07643
Mn2 0.00272 0.09440 -0.07324
Fe1 -0.00247 -0.04367 0.01719
Fe2 -0.00590 0.01779 0.00146
Fe3 0.00304 -0.01891 0.00182
Fe4 -0.00694 -0.01825 -0.03599
Fe5 0.00042 -0.01141 -0.01196
Hg1 0.00404 0.00635 -0.00666

strain zz +1%
stress 0.8664 0.9175 3.3822 0.0261 0.0138 -0.0261
ε∞ 4.014872 4.048975 3.985251 -0.017688 0.008504 -0.002451
O1 0.01259 0.01000 -0.06861
O2 -0.00016 -0.02029 -0.17617
O3 0.01876 0.01236 0.04745
O4 -0.01283 0.00262 -0.01840
O5 -0.00961 0.03309 -0.04115
O6 -0.00223 -0.01189 -0.00463
O7 0.00056 -0.02488 0.03542
O8 0.05701 -0.09619 0.20872
O9 0.01667 -0.02379 -0.01060
O10 -0.03312 -0.00677 -0.03872
O11 -0.01271 0.01317 -0.06920
O12 0.03248 0.01655 0.01927
O13 -0.01928 -0.14597 -0.03149
O14 -0.05758 0.02328 0.06032
O15 0.00416 -0.00163 -0.04681
O16 -0.03317 0.01848 0.01518
O17 0.00015 0.00553 0.02475
O18 0.03507 0.01729 0.06472
O19 -0.00025 -0.01870 0.06078
O20 0.03078 -0.01762 -0.04432
Al1 -0.00228 0.16415 -0.11543
Al2 -0.00403 -0.01234 -0.02303
Al3 -0.00020 -0.00816 0.03380
Al4 0.00106 0.06967 0.16916
Al5 -0.06810 0.00873 -0.18694
Al6 0.00575 -0.01192 -0.02123
Ca1 0.01559 0.01616 0.04648
Ca2 0.00880 -0.01423 -0.06675
Mn1 0.00204 -0.00758 0.14018
Mn2 -0.00164 0.00244 -0.09978
Fe1 -0.00050 0.01758 -0.02694
Fe2 0.01058 -0.00011 0.03733
Fe3 0.00581 -0.02945 0.07234
Fe4 0.00727 -0.00995 0.03652
Fe5 -0.01255 0.01071 0.03950
Hg1 0.00513 0.01966 -0.02164

strain zz -1%
stress -0.8844 -0.9336 -3.5247 -0.0214 -0.0214 0.0184
ε∞ 4.025529 4.069451 3.980209 -0.018035 0.007890 -0.002296
O1 -0.01724 -0.00745 0.07005
O2 -0.00034 0.02128 0.16438
O3 -0.02466 -0.01476 -0.04882
O4 0.01782 -0.00551 0.02273
O5 0.00887 -0.03655 0.04774
O6 0.00143 0.00831 -0.00459
O7 0.00021 0.02567 -0.03864
O8 -0.06326 0.09466 -0.23681
O9 -0.01717 0.02545 0.03357
O10 0.03598 0.00954 0.04509
O11 0.01820 -0.00775 0.07265
O12 -0.03589 -0.01370 -0.02192
O13 0.02510 0.15552 0.03542
O14 0.06799 -0.02052 -0.06314
O15 -0.00323 0.00056 0.03252
O16 0.03503 -0.01431 -0.01829
O17 0.00075 -0.00966 -0.00283
O18 -0.04196 -0.01354 -0.06112
O19 -0.00004 0.02580 -0.06207
O20 -0.03182 0.01874 0.05045
Al1 -0.00291 -0.18464 0.13355
Al2 0.00578 0.00915 0.02424
Al3 -0.00108 0.00362 -0.04115
Al4 0.00182 -0.07392 -0.19066
Al5 0.07732 -0.01127 0.21692
Al6 -0.00468 0.01015 0.02426
Ca1 -0.01460 -0.00897 -0.05142
Ca2 -0.01540 0.01421 0.07697
Mn1 -0.00297 0.00977 -0.16574
Mn2 0.00214 -0.00214 0.11830
Fe1 -0.00171 -0.01664 0.03402
Fe2 -0.01407 -0.00061 -0.04288
Fe3 -0.00776 0.02908 -0.09202
Fe4 -0.00735 0.01251 -0.04076
Fe5 0.01518 -0.01205 -0.04536
Hg1 -0.00542 -0.02004 0.02542

strain yz +2%
stress 0.2168 -0.2743 -0.0067 1.8980 -0.0553 -0.0202
ε∞ 4.032145 4.047361 3.983971 -0.016283 0.008597 -0.001986
O1 -0.06325 -0.05246 0.02808
O2 0.00163 -0.19687 -0.02556
O3 -0.07578 0.06611 0.00501
O4 0.12189 0.08207 -0.01266
O5 -0.00153 0.06628 0.08965
O6 0.00078 0.04651 -0.02953
O7 -0.00133 -0.04267 -0.09754
O8 0.01772 -0.17160 -0.27331
O9 -0.00339 0.11739 -0.05190
O10 0.08197 -0.06358 -0.00617
O11 0.06374 -0.05327 0.03177
O12 -0.07094 0.02741 0.07266
O13 0.01231 0.04608 -0.38711
O14 -0.03954 0.00925 0.06841
O15 0.01403 -0.16860 0.01820
O16 0.07451 0.02565 0.07487
O17 -0.00041 0.18724 -0.00282
O18 0.05058 0.00246 0.04153
O19 0.00623 -0.03701 0.01871
O20 -0.08539 -0.07184 -0.02691
Al1 -0.08954 0.10923 0.40217
Al2 -0.01224 -0.00020 -0.02610
Al3 -0.00682 0.03030 -0.03795
Al4 0.00178 -0.09456 0.16891
Al5 -0.00068 0.17975 0.03592
Al6 0.01218 0.00176 -0.02536
Ca1 -0.02906 -0.08759 -0.02164
Ca2 0.01125 -0.03444 0.00249
Mn1 -0.00403 -0.14558 -0.02777
Mn2 -0.00197 0.13978 -0.01035
Fe1 -0.00320 -0.00861 0.01749
Fe2 0.04193 -0.01910 -0.01985
Fe3 0.02182 -0.00583 -0.02285
Fe4 -0.01125 0.07560 -0.02478
Fe5 -0.03563 0.00555 0.00162
Hg1 0.00164 0.03539 0.05268

strain yz -2%
stress -0.2330 0.1871 -0.1015 -1.9089 0.0542 0.0127
ε∞ 4.007745 4.071658 3.980871 -0.019590 0.007766 -0.002801
O1 0.05782 0.06047 -0.01845
O2 -0.00200 0.20059 0.03007
O3 0.06902 -0.07411 -0.01559
O4 -0.11701 -0.09270 0.00252
O5 0.00120 -0.07117 -0.09036
O6 -0.00145 -0.05170 0.02247
O7 0.00204 0.04851 0.09973
O8 -0.02056 0.18684 0.28570
O9 0.00346 -0.12369 0.04286
O10 -0.07991 0.07178 0.02210
O11 -0.05722 0.06387 -0.02010
O12 0.06824 -0.02986 -0.08255
O13 -0.00715 -0.04162 0.37193
O14 0.04565 -0.00389 -0.07029
O15 -0.01277 0.17410 -0.00102
O16 -0.07354 -0.02674 -0.08528
O17 0.00096 -0.19248 -0.01020
O18 -0.05250 0.00644 -0.03728
O19 -0.00555 0.04115 -0.02126
O20 0.08497 0.08044 0.04262
Al1 0.08859 -0.14104 -0.39905
Al2 0.01423 -0.00215 0.02901
Al3 0.00570 -0.03597 0.02996
Al4 0.00076 0.08584 -0.16782
Al5 0.00375 -0.17364 -0.03966
Al6 -0.01143 -0.00277 0.03004
Ca1 0.02954 0.08151 0.01835
Ca2 -0.01757 0.03669 0.01132
Mn1 0.00322 0.14059 0.02687
Mn2 0.00230 -0.13306 0.00661
Fe1 0.00095 0.00847 -0.00552
Fe2 -0.04417 0.01926 0.01311
Fe3 -0.02493 0.00421 0.02294
Fe4 0.01009 -0.07240 0.01555
Fe5 0.03661 -0.00797 -0.00791
Hg1 -0.00134 -0.03377 -0.05136

strain xz +2%
stress 0.0072 -0.0260 -0.0103 -0.0395 1.7562 0.2075
ε∞ 4.021054 4.060798 3.983416 -0.017709 0.009293 0.010742
O1 -0.05224 -0.06120 -0.00404
O2 -0.19242 -0.00174 0.00168
O3 -0.02672 -0.07265 0.00008
O4 -0.04235 0.12330 0.01774
O5 -0.11169 -0.00600 -0.00928
O6 -0.10940 -0.00067 0.00133
O7 0.05383 -0.00121 -0.00746
O8 0.04647 0.01994 0.16783
O9 0.10514 0.00188 0.02854
O10 0.02700 0.08181 -0.07125
O11 -0.04957 0.05829 0.00649
O12 -0.01572 -0.06270 0.09143
O13 0.01964 0.00599 -0.06512
O14 0.12195 -0.04153 -0.07725
O15 -0.17954 0.00798 0.01712
O16 -0.01466 0.07344 -0.09339
O17 0.12739 -0.00070 -0.00799
O18 0.08727 0.05138 -0.00420
O19 0.12068 0.00770 -0.00011
O20 0.01089 -0.08767 0.07015
Al1 0.10853 -0.08397 -0.00059
Al2 0.01299 -0.01293 0.00427
Al3 0.05590 -0.00698 0.00072
Al4 -0.15475 0.00676 0.01189
Al5 0.15582 -0.00826 -0.16483
Al6 0.01023 0.01113 0.00403
Ca1 0.05511 -0.02549 0.02923
Ca2 -0.00026 0.00899 0.02634
Mn1 -0.14054 -0.00006 0.00458
Mn2 0.14056 -0.00472 -0.00828
Fe1 0.03961 -0.00115 0.00710
Fe2 0.04134 0.04300 0.00827
Fe3 -0.26506 0.01783 0.01474
Fe4 -0.02351 -0.00747 0.00970
Fe5 0.04343 -0.03691 -0.02655
Hg1 -0.00533 0.00460 0.01710

strain xz -2%
stress -0.1004 0.0159 -0.0803 0.0700 -1.7620 -0.2131
ε∞ 4.018101 4.057449 3.979957 -0.018100 0.006867 -0.015391
O1 0.04380 0.05933 0.00940
O2 0.19215 -0.00385 0.00503
O3 0.01605 0.07422 -0.00342
O4 0.05100 -0.12066 -0.01873
O5 0.11154 -0.00064 0.02964
O6 0.10877 -0.00643 0.00769
O7 -0.05311 0.00208 -0.00723
O8 -0.04261 -0.02913 -0.17934
O9 -0.10530 0.00276 -0.03720
O10 -0.01902 -0.08399 0.07550
O11 0.05896 -0.05771 0.00116
O12 0.00653 0.06849 -0.09229
O13 -0.01825 -0.01223 0.06140
O14 -0.09902 0.04202 0.06542
O15 0.18069 -0.01653 0.00089
O16 0.02206 -0.06629 0.09206
O17 -0.12688 0.00066 -0.00517
O18 -0.10663 -0.04910 -0.00217
O19 -0.12180 0.00563 -0.01431
O20 -0.01706 0.08342 -0.06513
Al1 -0.11356 0.08280 -0.00018
Al2 -0.00886 0.01033 0.00103
Al3 -0.05728 0.00508 -0.01117
Al4 0.15764 0.00527 -0.00077
Al5 -0.15028 -0.00167 0.16617
Al6 -0.01156 -0.01241 0.00277
Ca1 -0.05305 0.03006 -0.04089
Ca2 -0.00717 -0.01341 -0.02094
Mn1 0.13995 0.00730 -0.00485
Mn2 -0.14033 -0.00062 0.00514
Fe1 -0.04229 0.00456 0.00159
Fe2 -0.04428 -0.04199 -0.01553
Fe3 0.26325 -0.01214 0.00500
Fe4 0.02227 0.00900 -0.01436
Fe5 -0.04187 0.03698 0.01926
Hg1 0.00556 -0.00120 -0.01535

strain xy +2%
stress -0.0498 -0.0691 -0.0500 -0.0022 0.2096 2.1110
ε∞ 4.020705 4.059944 3.983955 -0.017605 0.019256 0.005960
O1 0.11166 -0.12190 -0.06261
O2 0.06462 -0.00676 -0.00113
O3 -0.14794 -0.06543 -0.07835
O4 -0.14613 0.05777 0.12005
O5 0.13430 -0.00885 0.00473
O6 0.00927 -0.01007 0.00106
O7 -0.11046 0.00770 -0.00458
O8 -0.04285 0.05830 0.02441
O9 -0.05045 0.00942 -0.00512
O10 0.03759 -0.05814 0.08154
O11 0.10478 0.10641 0.05723
O12 0.01140 0.05544 -0.06806
O13 -0.06451 -0.01674 0.00670
O14 0.19949 0.17388 -0.02685
O15 0.11245 -0.00828 0.01545
O16 0.00558 -0.04854 0.07347
O17 -0.06103 0.00579 -0.00173
O18 0.16166 -0.17644 0.05028
O19 -0.01630 -0.00449 -0.00359
O20 0.04799 0.05818 -0.08486
Al1 -0.24048 -0.04646 -0.08667
Al2 -0.02003 -0.00279 -0.00586
Al3 -0.02515 0.00142 -0.01121
Al4 -0.26899 0.02314 0.01160
Al5 0.27589 -0.01689 -0.00937
Al6 -0.01621 0.00429 0.00505
Ca1 0.05748 0.03194 -0.02189
Ca2 -0.01763 0.00924 0.00944
Mn1 -0.18386 0.00821 0.00114
Mn2 0.21834 -0.01066 -0.00719
Fe1 -0.01401 0.00357 0.00305
Fe2 -0.02234 -0.00936 0.02904
Fe3 -0.09874 -0.00886 0.01732
Fe4 -0.00238 0.00737 -0.00552
Fe5 -0.00754 0.00974 -0.02634
Hg1 0.00456 -0.01118 -0.00058

strain xy -2%
stress -0.0182 -0.0153 0.0393 0.0306 -0.2122 -2.1237
ε∞ 4.020936 4.058376 3.981620 -0.018140 -0.002884 -0.010793
O1 -0.10260 0.11125 0.05909
O2 -0.06498 -0.00346 -0.00311
O3 0.15659 0.07341 0.08137
O4 0.14166 -0.04981 -0.11576
O5 -0.13466 -0.00037 0.00526
O6 -0.00993 -0.00387 -0.00046
O7 0.11135 0.00238 -0.00092
O8 0.04590 -0.06745 -0.02487
O9 0.04986 -0.00748 0.00329
O10 -0.04161 0.05862 -0.07879
O11 -0.11264 -0.11398 -0.05863
O12 -0.00585 -0.04974 0.07063
O13 0.06737 0.00857 -0.01183
O14 -0.21210 -0.18722 0.02609
O15 -0.11183 0.00087 -0.00606
O16 -0.01267 0.05582 -0.07132
O17 0.06147 -0.00035 0.00124
O18 -0.14453 0.17160 -0.04307
O19 0.01598 0.01586 -0.00206
O20 -0.04243 -0.05996 0.08788
Al1 0.23752 0.07053 0.08141
Al2 0.01807 0.00216 0.00462
Al3 0.02394 -0.00603 0.00264
Al4 0.27170 0.00752 0.00555
Al5 -0.27646 -0.00024 -0.00318
Al6 0.02092 -0.00378 -0.00444
Ca1 -0.06023 -0.03068 0.02291
Ca2 0.01165 -0.00997 -0.00406
Mn1 0.18359 0.00388 0.00429
Mn2 -0.21811 -0.00224 -0.00326
Fe1 0.01148 0.00003 0.00251
Fe2 0.02384 0.00821 -0.03432
Fe3 0.09671 0.01050 -0.01710
Fe4 -0.00060 -0.00407 0.00110
Fe5 0.00547 -0.01246 0.02314
Hg1 -0.00382 0.01197 0.00028
```

For the strain xx, ε∞ xx has the slope (4.016666 − 4.024486)/0.02 = -0.3910. The slope of the inverse is −ε∞⁻¹ (slope) ε∞⁻¹. Here and for the indices, ε∞ is the unstrained one of the permittivity's run, from a mesh of 4×4×2, whose xx, yy, zz, yz, xz and xy are 4.0385, 4.0869, 4.0165, -0.0281, 0.0080, -0.0027. With the light's pairs xx, yy, zz, yz, xz and xy as rows and the strains as columns, and averaged over the symmetry, p with the atoms held is:

```
 0.024   0.055   0.033  -0.037  -0.005   0.000
 0.051  -0.006   0.061   0.036  -0.005  -0.002
 0.082   0.106  -0.016  -0.005  -0.005  -0.003
-0.035   0.041  -0.001  -0.005  -0.001  -0.001
-0.001   0.001  -0.002  -0.001  -0.004  -0.034
 0.002   0.000   0.001  -0.001  -0.040  -0.026
```

The strain's forces shift the atoms by the inverse of the force constants times those forces, and the Raman tensors turn the shifts into a further change of ε∞, 4π/V times their product. That adds:

```
 0.019   0.049   0.051   0.016   0.000  -0.003
 0.054   0.044   0.064  -0.022  -0.009  -0.003
 0.079   0.068   0.088  -0.003  -0.012  -0.010
 0.019   0.003  -0.020  -0.003  -0.001  -0.001
-0.002  -0.003  -0.004  -0.002   0.001   0.003
 0.001   0.000   0.005   0.001   0.019  -0.009
```

So the whole tensor is:

```
 0.043   0.103   0.084  -0.021  -0.004  -0.003
 0.105   0.038   0.126   0.015  -0.014  -0.005
 0.161   0.174   0.073  -0.008  -0.018  -0.013
-0.016   0.045  -0.021  -0.007  -0.002  -0.002
-0.003  -0.003  -0.006  -0.003  -0.003  -0.032
 0.002   0.000   0.006   0.000  -0.021  -0.035
```

The strain yy was repeated from a mesh of 4×4×2, which returned these values of ε∞ for its two senses:

```
4.030058 4.088310 4.000120 -0.034813 0.007860 -0.002628
4.048412 4.087678 4.034693 -0.021318 0.008189 -0.002740
```

Its largest entry is p₃₂ = 0.174. The tests of the frequencies move the ions' part by up to 0.0003, and an error of 4% in every Raman tensor, half of the largest change that the finer mesh made in a tensor's square, by up to 0.0036. That repeat moves its column by up to 0.0051. In quadrature, and rounded up, that is ±0.007. The cutoff and the size of the strains weren't tested.

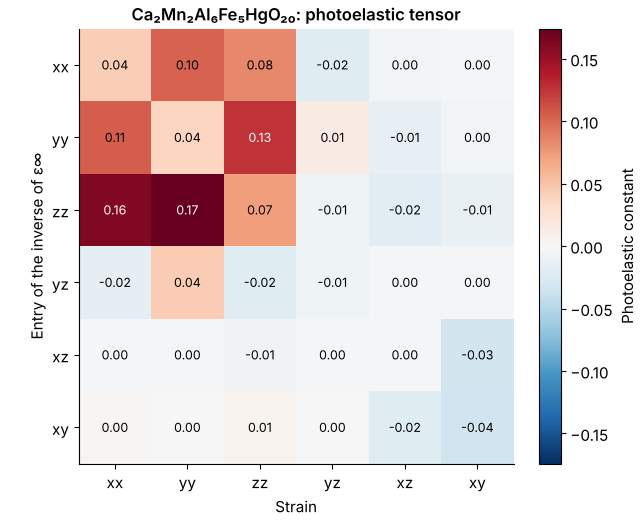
The photoelastic constants of ordering F1-2 (P1), with the atoms free: the change of each entry of the inverse of ε∞ for each strain.

The same stresses and forces give the elastic constants in GPa, with the atoms free:

```
255.5  101.6   74.1    7.0    3.6   -0.3
101.6  244.8   81.8  -12.9    0.8   -2.1
 74.1   81.8  247.3    2.2    5.5    4.0
  7.0  -12.9    2.2   42.6    0.8    2.7
  3.6    0.8    5.5    0.8   30.2    7.1
 -0.3   -2.1    4.0    2.7    7.1   64.8
```

Their inverse gives the strains for a pressure of 1 GPa as -0.2247, -0.2287, -0.2630, -0.0208, 0.0815, -0.0007%. Through p, ε∞ then changes by 0.00900, 0.01115 and 0.01555 along x, y and z, and over 2n that is 0.00224, 0.00276 and 0.00388 in the index for each GPa.

Sound bends light in proportion to n⁶p²/ρv³. The density ρ is 4589 kg/m³, and the speed v of a compression along each axis, taken as √(C/ρ) with that axis's own constant, is 7462, 7303 and 7341 m/s. With the light's polarisation as rows and the sound's direction as columns, the figures in 10⁻¹⁵ s³/kg are:

```
0.06  0.39  0.26
0.40  0.05  0.59
0.88  1.10  0.19
```

That leaves out the coupling to shear waves along an axis of low symmetry.

The error bars are numerical, and rounded up. They leave out the functional's own error, which is usually the larger, and all effects of temperature.

These are this log's own runs. The modes and the unstrained crystal's tensors are from those of the earlier logs, whose wall times name their builds.

```
Our DFT code, r²SCAN+rVV10+U with spin, the stress and forces of a strained cell: 36 atoms (P1 at rest), 7×7×3 k-points, 500 eV, 83 s (median of 12 runs) on one NVIDIA H100 GPU
Our DFT code, HSE06 with spin, ε∞ of a strained cell: 36 atoms (P1 at rest), 3×3×1 k-points, 500 eV, 3.4 min (median of 12 runs) on one NVIDIA H100 GPU
Our DFT code, HSE06 with spin, ε∞ of a strained cell, from a finer mesh: 36 atoms (P1 at rest), 4×4×2 k-points, 500 eV, 6.2 min (median of 2 runs) on one NVIDIA H100 GPU
```
